# Powder patterns and thermal motion: Mn3Sn2SO9, polymorph S1

DFT here is VASP in r²SCAN+rVV10.

The nominal charges in Mn3Sn2SO9 are Mn +4, Sn +4, S -2 and O -2.

The phonons here are calculated in the learned interatomic potential that was used for the structure search.

A powder pattern is how a laboratory would recognise the phase. The lines' places follow from the cell by Bragg's law, λ = 2d sin θ, and their strengths from the structure factor F = Σ f·exp(−2π² g·U·g)·exp(2πi g·r), summed over the atoms. Here g is the reciprocal vector of length 1/d, r an atom's place, U its tensor of mean square displacements, and f its scattering strength. For X-rays f starts at the atomic number and falls with sin θ/λ, and for neutrons it's a fixed length, which doesn't grow with the atomic number. Both come from standard tables for neutral, natural atoms. The wavelength is set to λ = 1.5406 Å (copper Kα₁) throughout.

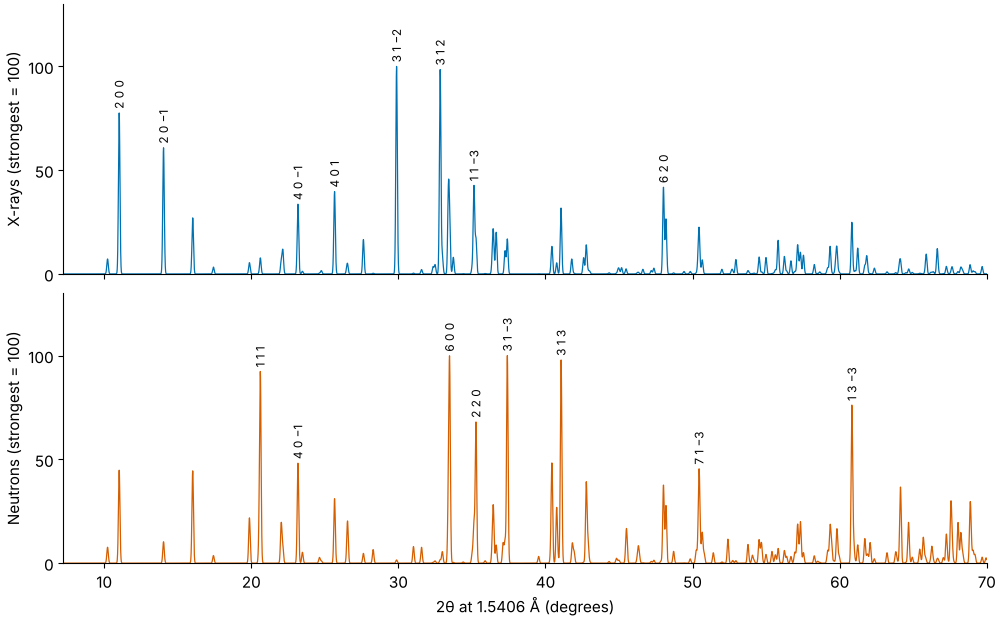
The calculated powder pattern of S1, for X-rays (top) and neutrons (bottom). Lines are given a full width of 0.12°, and some strong peaks are labelled, in the conventional cell of S1, by the reflection that adds the most at their top.

## Polymorph S1

DFT's static cell, in C2, has a = 16.096, b = 5.346 and c = 8.696 Å, with α = 90.0°, β = 97.5° and γ = 90.0°. The thermal strain comes from the learned potential's phonons in twelve strained cells. To first order it is the elastic compliance times Σ E·γ/V, where E is a mode's energy with its zero-point part, γ its Grüneisen tensor and V the volume. At 300 K that gives 0.55%, 0.27% and 0.22% along a, b and c. The cell then has a = 16.185, b = 5.361 and c = 8.716 Å, with α = 90.0°, β = 97.5° and γ = 90.0°, which is 1.1% larger in volume. The fractional coordinates are left as DFT's.

### Thermal motion

An atom of mass m has U = Σ E·e·e*/(m·ω²), averaged over the mesh's wave vectors and summed over the branches, where E is a mode's energy with its zero-point part and e the atom's part of its eigenvector. These come from the learned potential's harmonic phonons, on a mesh of 12×8×6. A finite mesh misses a little of the longest waves' motion. At 300 K the distinct sites have the following, in Å², with B = 8π²U for the mean.

| Element and Wyckoff letter | x | y | z | Least U | Middle | Greatest | Mean U | B |
| --- | --- | --- | --- | --- | --- | --- | --- | --- |
| O c | 0.6444 | 0.7930 | 0.3704 | 0.0047 | 0.0064 | 0.0094 | 0.0068 | 0.54 |
| O c | 0.5102 | 0.4582 | 0.3464 | 0.0047 | 0.0053 | 0.0097 | 0.0066 | 0.52 |
| O c | 0.9846 | 0.4761 | 0.8372 | 0.0048 | 0.0053 | 0.0097 | 0.0066 | 0.52 |
| O c | 0.8291 | 0.7908 | 0.4805 | 0.0053 | 0.0066 | 0.0086 | 0.0068 | 0.54 |
| O b | 0.0000 | 0.4550 | 0.5000 | 0.0052 | 0.0059 | 0.0127 | 0.0079 | 0.63 |
| O a | 0.0000 | 0.9521 | 0.0000 | 0.0048 | 0.0052 | 0.0086 | 0.0062 | 0.49 |
| O c | 0.6738 | 0.8124 | 0.7461 | 0.0056 | 0.0086 | 0.0155 | 0.0099 | 0.78 |
| O c | 0.6558 | 0.4052 | 0.8512 | 0.0068 | 0.0092 | 0.0241 | 0.0134 | 1.06 |
| O c | 0.6434 | 0.3286 | 0.2012 | 0.0052 | 0.0061 | 0.0078 | 0.0064 | 0.50 |
| O c | 0.6443 | 0.7841 | 0.0109 | 0.0061 | 0.0069 | 0.0148 | 0.0093 | 0.73 |
| S c | 0.8017 | 0.1509 | 0.1054 | 0.0051 | 0.0063 | 0.0075 | 0.0063 | 0.50 |
| Mn c | 0.7433 | 0.5234 | 0.3794 | 0.0054 | 0.0067 | 0.0116 | 0.0079 | 0.62 |
| Mn c | 0.5917 | 0.1508 | 0.9751 | 0.0054 | 0.0071 | 0.0086 | 0.0070 | 0.56 |
| Mn c | 0.5925 | 0.6081 | 0.5727 | 0.0054 | 0.0065 | 0.0126 | 0.0082 | 0.64 |
| Sn c | 0.9324 | 0.1325 | 0.8211 | 0.0033 | 0.0041 | 0.0060 | 0.0045 | 0.35 |
| Sn c | 0.9206 | 0.6304 | 0.6345 | 0.0033 | 0.0044 | 0.0052 | 0.0043 | 0.34 |

| T (K) | Mean U of O | Mean U of S | Mean U of Mn | Mean U of Sn |
| --- | --- | --- | --- | --- |
| 0 | 0.0033 | 0.0020 | 0.0020 | 0.0010 |
| 100 | 0.0041 | 0.0028 | 0.0031 | 0.0017 |
| 200 | 0.0060 | 0.0045 | 0.0053 | 0.0030 |
| 300 | 0.0081 | 0.0063 | 0.0077 | 0.0044 |
| 400 | 0.0104 | 0.0082 | 0.0101 | 0.0058 |
| 600 | 0.0150 | 0.0121 | 0.0150 | 0.0086 |
| 900 | 0.0222 | 0.0179 | 0.0225 | 0.0129 |

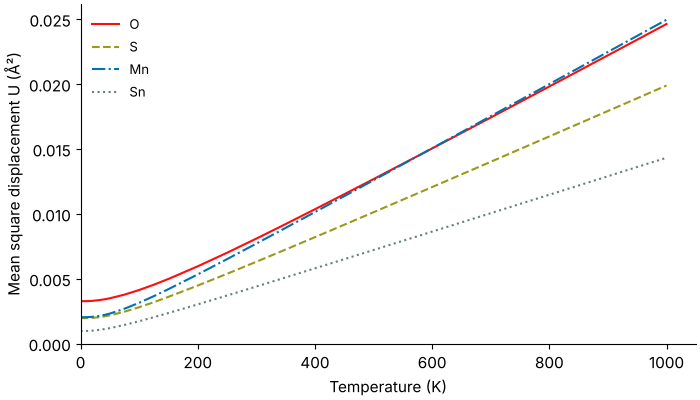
The harmonic mean square displacement along one direction in S1, averaged over directions and over each element's atoms. What remains at 0 K is zero-point motion.

### The strongest X-ray line, worked through

For 3 1 −2, d = 2.9883 Å, so 2θ = 29.88° and sin θ/λ = 0.1673 per Å. Each element's sum is over its atoms in the calculated cell of 30, and holds their phases and thermal factors.

| Element | f (electrons) | Sum, real part | Imaginary part |
| --- | --- | --- | --- |
| O | 6.18 | −0.277 | −0.283 |
| S | 12.04 | 0.396 | 0.547 |
| Mn | 20.14 | 3.466 | 1.846 |
| Sn | 42.25 | 2.100 | 2.269 |

Adding f times each sum gives |F| = 212.4 electrons. The line's strength is |F|² times the number of equivalent reflections, 4, times the Lorentz and polarisation factor (1 + cos²2θ)/(sin²θ·cos θ) = 27.3. Neutrons have the same form without the factor 1 + cos²2θ.

### Lines

From 2θ = 3.1° to 70°, 168 distinct reflections reach 1% of the strongest for X-rays or for neutrons. These are the 150 strongest. Reflections that overlap are listed apart.

| h k l | d (Å) | 2θ (°) | Equivalents | X-ray F (electrons) | X-ray strength (strongest = 100) | Neutron F (fm) | Neutron strength (strongest = 100) |
| --- | --- | --- | --- | --- | --- | --- | --- |
| 0 0 1 | 8.6407 | 10.23 | 2 | 26.7 | 7.2 | 8.0 | 7.7 |
| 2 0 0 | 8.0226 | 11.02 | 2 | 94.5 | 77.5 | 20.7 | 44.8 |
| 2 0 −1 | 6.3057 | 14.03 | 2 | 106.9 | 60.8 | 12.6 | 10.3 |
| 2 0 1 | 5.5290 | 16.02 | 2 | 81.6 | 27.0 | 29.9 | 44.5 |
| 1 1 0 | 5.0848 | 17.43 | 4 | 22.0 | 3.3 | 6.6 | 3.6 |
| 1 1 −1 | 4.4641 | 19.87 | 4 | 32.3 | 5.4 | 18.3 | 21.9 |
| 0 0 2 | 4.3203 | 20.54 | 2 | 9.6 | 0.2 | 20.1 | 12.3 |
| 1 1 1 | 4.3049 | 20.62 | 4 | 39.8 | 7.7 | 38.0 | 88.1 |
| 2 0 −2 | 4.0307 | 22.03 | 2 | 52.9 | 5.9 | 26.6 | 18.9 |
| 4 0 0 | 4.0113 | 22.14 | 2 | 73.4 | 11.2 | 16.4 | 7.2 |
| 4 0 −1 | 3.8354 | 23.17 | 2 | 133.2 | 33.6 | 44.6 | 48.2 |
| 3 1 0 | 3.7864 | 23.48 | 4 | 18.6 | 1.3 | 10.5 | 5.2 |
| 2 0 2 | 3.6114 | 24.63 | 2 | 14.4 | 0.3 | 11.2 | 2.7 |
| 3 1 −1 | 3.5927 | 24.76 | 4 | 22.0 | 1.6 | 5.1 | 1.1 |
| 4 0 1 | 3.4689 | 25.66 | 2 | 161.0 | 39.7 | 39.5 | 31.1 |
| 1 1 −2 | 3.3620 | 26.49 | 4 | 24.3 | 1.7 | 6.2 | 1.4 |
| 3 1 1 | 3.3555 | 26.54 | 4 | 37.7 | 4.1 | 22.8 | 19.5 |
| 1 1 2 | 3.2269 | 27.62 | 4 | 79.5 | 16.6 | 11.7 | 4.7 |
| 4 0 −2 | 3.1528 | 28.28 | 2 | 16.2 | 0.3 | 19.9 | 6.5 |
| 3 1 −2 | 2.9883 | 29.88 | 4 | 212.4 | 100.0 | 7.2 | 1.5 |
| 0 0 3 | 2.8802 | 31.02 | 2 | 19.6 | 0.4 | 23.9 | 8.0 |
| 2 0 −3 | 2.8314 | 31.57 | 2 | 46.5 | 2.1 | 23.8 | 7.6 |
| 4 0 2 | 2.7645 | 32.36 | 2 | 60.6 | 3.4 | 5.7 | 0.4 |
| 5 1 0 | 2.7534 | 32.49 | 4 | 48.9 | 4.4 | 6.5 | 1.1 |
| 3 1 2 | 2.7250 | 32.84 | 4 | 233.2 | 98.3 | 8.1 | 1.6 |
| 5 1 −1 | 2.7132 | 32.99 | 4 | 69.9 | 8.7 | 14.9 | 5.5 |
| 0 2 0 | 2.6806 | 33.40 | 2 | 208.1 | 37.7 | 50.0 | 30.3 |
| 6 0 0 | 2.6742 | 33.48 | 2 | 161.3 | 22.6 | 86.6 | 90.5 |
| 6 0 −1 | 2.6548 | 33.73 | 2 | 96.9 | 8.0 | 5.4 | 0.4 |
| 0 2 1 | 2.5602 | 35.02 | 4 | 44.4 | 3.1 | 14.4 | 4.6 |
| 1 1 −3 | 2.5520 | 35.14 | 4 | 164.1 | 42.0 | 28.8 | 18.4 |
| 2 2 0 | 2.5424 | 35.27 | 4 | 98.7 | 15.1 | 52.9 | 61.4 |
| 5 1 1 | 2.5421 | 35.28 | 4 | 31.6 | 1.5 | 16.9 | 6.3 |
| 2 2 −1 | 2.4669 | 36.39 | 4 | 69.0 | 6.9 | 20.0 | 8.3 |
| 1 1 3 | 2.4626 | 36.46 | 4 | 112.8 | 18.3 | 34.1 | 24.0 |
| 5 1 −2 | 2.4502 | 36.65 | 4 | 118.7 | 20.1 | 20.7 | 8.7 |
| 6 0 −2 | 2.4202 | 37.12 | 2 | 7.3 | 0.0 | 30.9 | 9.5 |
| 2 2 1 | 2.4120 | 37.25 | 4 | 89.8 | 11.1 | 22.8 | 10.3 |
| 3 1 −3 | 2.4023 | 37.40 | 4 | 111.0 | 16.8 | 71.3 | 100.0 |
| 0 2 2 | 2.2778 | 39.53 | 4 | 9.8 | 0.1 | 13.5 | 3.2 |
| 2 2 −2 | 2.2320 | 40.38 | 4 | 35.9 | 1.5 | 19.3 | 6.4 |
| 4 2 0 | 2.2287 | 40.44 | 4 | 104.8 | 12.6 | 51.4 | 45.2 |
| 5 1 2 | 2.2120 | 40.76 | 4 | 69.0 | 5.4 | 39.8 | 26.7 |
| 4 0 3 | 2.2066 | 40.86 | 2 | 5.0 | 0.0 | 14.4 | 1.7 |
| 4 2 −1 | 2.1971 | 41.05 | 4 | 127.8 | 18.1 | 28.3 | 13.4 |
| 3 1 3 | 2.1963 | 41.06 | 4 | 112.8 | 14.1 | 71.6 | 85.3 |
| 0 0 4 | 2.1602 | 41.78 | 2 | 111.9 | 6.7 | 4.6 | 0.2 |
| 2 0 −4 | 2.1581 | 41.82 | 2 | 37.5 | 0.7 | 34.0 | 9.3 |
| 2 2 2 | 2.1524 | 41.94 | 4 | 16.4 | 0.3 | 16.9 | 4.6 |
| 4 2 1 | 2.1211 | 42.59 | 4 | 87.5 | 7.8 | 5.2 | 0.4 |
| 5 1 −3 | 2.1125 | 42.77 | 4 | 117.3 | 13.9 | 49.9 | 38.5 |
| 7 1 −1 | 2.1069 | 42.89 | 4 | 33.9 | 1.2 | 24.4 | 9.2 |
| 2 0 4 | 2.0205 | 44.82 | 2 | 26.0 | 0.3 | 17.3 | 2.1 |
| 4 0 −4 | 2.0154 | 44.94 | 2 | 66.8 | 2.0 | 9.5 | 0.6 |
| 8 0 −1 | 2.0127 | 45.01 | 2 | 58.3 | 1.5 | 12.2 | 1.1 |
| 8 0 0 | 2.0056 | 45.17 | 2 | 82.1 | 3.0 | 2.1 | 0.0 |
| 7 1 1 | 1.9930 | 45.47 | 4 | 52.2 | 2.4 | 21.2 | 6.2 |
| 7 1 −2 | 1.9911 | 45.52 | 4 | 10.7 | 0.1 | 29.5 | 12.1 |
| 1 1 4 | 1.9591 | 46.31 | 4 | 29.1 | 0.7 | 22.8 | 7.0 |
| 3 1 −4 | 1.9560 | 46.38 | 4 | 7.9 | 0.1 | 14.7 | 2.9 |
| 2 2 −3 | 1.9466 | 46.62 | 4 | 51.6 | 2.2 | 4.0 | 0.2 |
| 4 2 2 | 1.9244 | 47.19 | 4 | 44.9 | 1.6 | 8.0 | 0.8 |
| 8 0 −2 | 1.9177 | 47.37 | 2 | 83.2 | 2.8 | 14.7 | 1.4 |
| 6 2 0 | 1.8932 | 48.02 | 4 | 231.5 | 41.7 | 54.4 | 37.5 |
| 5 1 3 | 1.8871 | 48.18 | 4 | 158.4 | 19.4 | 41.1 | 21.3 |
| 6 2 −1 | 1.8863 | 48.21 | 4 | 99.4 | 7.6 | 23.3 | 6.8 |
| 2 2 3 | 1.8679 | 48.71 | 4 | 26.0 | 0.5 | 21.4 | 5.7 |
| 4 2 −3 | 1.8282 | 49.84 | 4 | 41.0 | 1.2 | 13.1 | 2.0 |
| 6 2 1 | 1.8145 | 50.24 | 4 | 23.5 | 0.4 | 22.5 | 5.9 |
| 7 1 2 | 1.8102 | 50.37 | 4 | 82.6 | 4.8 | 22.7 | 6.0 |
| 7 1 −3 | 1.8078 | 50.44 | 4 | 169.3 | 19.9 | 57.8 | 39.1 |
| 4 0 4 | 1.8057 | 50.50 | 2 | 18.7 | 0.1 | 21.5 | 2.7 |
| 3 1 4 | 1.8056 | 50.51 | 4 | 47.5 | 1.6 | 24.5 | 7.0 |
| 5 1 −4 | 1.8007 | 50.65 | 4 | 94.3 | 6.1 | 34.3 | 13.6 |
| 6 2 −2 | 1.7964 | 50.78 | 4 | 11.8 | 0.1 | 19.8 | 4.5 |
| 1 3 0 | 1.7761 | 51.41 | 4 | 7.0 | 0.0 | 21.1 | 5.0 |
| 8 0 −3 | 1.7575 | 51.99 | 2 | 82.9 | 2.2 | 10.4 | 0.6 |
| 1 3 −1 | 1.7447 | 52.40 | 4 | 11.7 | 0.1 | 32.5 | 11.6 |
| 2 0 −5 | 1.7369 | 52.65 | 2 | 71.2 | 1.6 | 1.3 | 0.0 |
| 0 0 5 | 1.7281 | 52.94 | 2 | 149.5 | 7.0 | 14.9 | 1.2 |
| 4 2 3 | 1.7036 | 53.76 | 4 | 51.5 | 1.6 | 29.2 | 9.0 |
| 3 3 0 | 1.6949 | 54.06 | 4 | 14.7 | 0.1 | 18.9 | 3.7 |
| 0 2 4 | 1.6820 | 54.51 | 4 | 102.6 | 6.1 | 30.3 | 9.4 |
| 2 2 −4 | 1.6810 | 54.55 | 4 | 64.2 | 2.4 | 14.6 | 2.2 |
| 6 2 2 | 1.6777 | 54.66 | 4 | 10.1 | 0.1 | 26.4 | 7.1 |
| 3 3 −1 | 1.6764 | 54.71 | 4 | 39.1 | 0.9 | 18.9 | 3.7 |
| 4 0 −5 | 1.6686 | 54.99 | 2 | 166.3 | 7.9 | 28.8 | 4.2 |
| 1 1 −5 | 1.6573 | 55.39 | 4 | 18.3 | 0.2 | 23.8 | 5.7 |
| 1 3 −2 | 1.6511 | 55.62 | 4 | 42.1 | 1.0 | 18.0 | 3.2 |
| 9 1 −2 | 1.6463 | 55.80 | 4 | 111.4 | 6.9 | 11.3 | 1.3 |
| 2 0 5 | 1.6456 | 55.82 | 2 | 189.2 | 9.9 | 34.7 | 6.0 |
| 1 3 2 | 1.6344 | 56.24 | 4 | 124.7 | 8.4 | 25.0 | 6.1 |
| 3 1 −5 | 1.6303 | 56.39 | 4 | 51.9 | 1.5 | 18.3 | 3.3 |
| 9 1 1 | 1.6226 | 56.68 | 4 | 108.9 | 6.3 | 18.3 | 3.2 |
| 1 1 5 | 1.6159 | 56.94 | 4 | 22.5 | 0.3 | 21.8 | 4.6 |
| 5 1 4 | 1.6137 | 57.02 | 4 | 24.9 | 0.3 | 14.2 | 1.9 |
| 7 1 3 | 1.6109 | 57.13 | 4 | 153.0 | 12.3 | 40.1 | 15.3 |
| 8 2 −1 | 1.6095 | 57.19 | 4 | 57.3 | 1.7 | 19.1 | 3.5 |
| 7 1 −4 | 1.6085 | 57.22 | 4 | 55.2 | 1.6 | 10.9 | 1.1 |
| 8 2 0 | 1.6059 | 57.33 | 4 | 139.7 | 10.1 | 44.3 | 18.7 |
| 10 0 0 | 1.6045 | 57.38 | 2 | 18.0 | 0.1 | 20.0 | 1.9 |
| 3 3 −2 | 1.6006 | 57.53 | 4 | 132.3 | 9.0 | 23.2 | 5.1 |
| 6 0 4 | 1.5821 | 58.27 | 2 | 134.8 | 4.5 | 27.6 | 3.5 |
| 8 2 −2 | 1.5597 | 59.19 | 4 | 73.5 | 2.6 | 25.3 | 5.8 |
| 3 3 2 | 1.5560 | 59.34 | 4 | 165.9 | 13.2 | 43.4 | 17.0 |
| 5 3 −1 | 1.5538 | 59.44 | 4 | 14.0 | 0.1 | 27.9 | 7.0 |
| 8 0 3 | 1.5532 | 59.46 | 2 | 34.8 | 0.3 | 20.9 | 2.0 |
| 6 0 −5 | 1.5468 | 59.74 | 2 | 158.1 | 5.9 | 12.2 | 0.7 |
| 9 1 −3 | 1.5450 | 59.81 | 4 | 150.8 | 10.7 | 41.8 | 15.5 |
| 10 0 1 | 1.5417 | 59.95 | 2 | 61.2 | 0.9 | 28.2 | 3.5 |
| 1 3 −3 | 1.5216 | 60.83 | 4 | 233.4 | 24.8 | 92.9 | 74.9 |
| 5 3 1 | 1.5195 | 60.92 | 4 | 24.6 | 0.3 | 21.9 | 4.2 |
| 6 2 3 | 1.5187 | 60.96 | 4 | 28.5 | 0.4 | 26.9 | 6.2 |
| 9 1 2 | 1.5127 | 61.23 | 4 | 166.4 | 12.4 | 32.0 | 8.8 |
| 1 3 3 | 1.5020 | 61.71 | 4 | 94.4 | 3.9 | 37.3 | 11.8 |
| 5 3 −2 | 1.4992 | 61.84 | 4 | 138.0 | 8.4 | 15.8 | 2.1 |
| 4 2 4 | 1.4976 | 61.91 | 4 | 46.3 | 0.9 | 20.2 | 3.5 |
| 6 2 −4 | 1.4941 | 62.07 | 4 | 18.0 | 0.1 | 34.3 | 9.9 |
| 3 3 −3 | 1.4880 | 62.35 | 4 | 76.6 | 2.5 | 15.7 | 2.1 |
| 8 2 −3 | 1.4697 | 63.22 | 4 | 49.4 | 1.0 | 24.8 | 5.0 |
| 2 2 −5 | 1.4576 | 63.80 | 4 | 40.4 | 0.7 | 24.3 | 4.8 |
| 8 2 2 | 1.4562 | 63.87 | 4 | 3.8 | 0.0 | 14.8 | 1.8 |
| 0 2 5 | 1.4525 | 64.06 | 4 | 98.3 | 3.9 | 18.0 | 2.6 |
| 2 0 −6 | 1.4509 | 64.13 | 2 | 167.1 | 5.6 | 94.5 | 35.9 |
| 0 0 6 | 1.4401 | 64.67 | 2 | 84.8 | 1.4 | 65.9 | 17.2 |
| 5 3 2 | 1.4393 | 64.71 | 4 | 54.4 | 1.2 | 20.3 | 3.3 |
| 3 3 3 | 1.4350 | 64.93 | 4 | 43.0 | 0.7 | 19.1 | 2.9 |
| 7 1 4 | 1.4251 | 65.44 | 4 | 28.4 | 0.3 | 29.2 | 6.7 |
| 9 1 −4 | 1.4204 | 65.68 | 4 | 8.9 | 0.0 | 39.9 | 12.4 |
| 11 1 −1 | 1.4179 | 65.81 | 4 | 52.6 | 1.1 | 19.0 | 2.8 |
| 4 2 −5 | 1.4165 | 65.88 | 4 | 153.6 | 9.0 | 9.1 | 0.6 |
| 7 3 0 | 1.4093 | 66.26 | 4 | 30.1 | 0.3 | 24.8 | 4.7 |
| 7 3 −1 | 1.4091 | 66.28 | 4 | 14.4 | 0.1 | 19.7 | 3.0 |
| 2 2 5 | 1.4024 | 66.63 | 4 | 176.3 | 11.6 | 15.4 | 1.8 |
| 5 1 5 | 1.3948 | 67.04 | 4 | 20.8 | 0.2 | 18.8 | 2.7 |
| 11 1 −2 | 1.3911 | 67.25 | 4 | 98.7 | 3.6 | 42.7 | 13.7 |
| 9 1 3 | 1.3854 | 67.56 | 4 | 41.4 | 0.6 | 59.4 | 26.4 |
| 10 2 −1 | 1.3840 | 67.64 | 4 | 95.3 | 3.3 | 34.7 | 9.0 |
| 10 2 0 | 1.3767 | 68.04 | 4 | 50.3 | 0.9 | 50.5 | 18.8 |
| 7 3 1 | 1.3735 | 68.23 | 4 | 89.4 | 2.8 | 42.1 | 13.0 |
| 6 0 5 | 1.3718 | 68.32 | 2 | 94.1 | 1.6 | 29.2 | 3.1 |
| 1 1 6 | 1.3708 | 68.38 | 4 | 40.3 | 0.6 | 19.7 | 2.8 |
| 6 2 4 | 1.3625 | 68.85 | 4 | 98.3 | 3.4 | 32.4 | 7.6 |
| 1 3 4 | 1.3622 | 68.87 | 4 | 39.6 | 0.5 | 40.7 | 12.1 |
| 11 1 1 | 1.3621 | 68.88 | 4 | 38.1 | 0.5 | 27.9 | 5.7 |
| 3 3 −4 | 1.3612 | 68.93 | 4 | 27.6 | 0.3 | 34.8 | 8.8 |
| 8 2 −4 | 1.3589 | 69.07 | 4 | 65.1 | 1.5 | 28.5 | 5.9 |
| 10 2 −2 | 1.3566 | 69.20 | 4 | 55.9 | 1.1 | 23.5 | 4.0 |
| 12 0 −1 | 1.3483 | 69.68 | 2 | 145.0 | 3.6 | 28.4 | 2.9 |
| 8 2 3 | 1.3439 | 69.94 | 4 | 16.5 | 0.1 | 16.8 | 2.0 |

## Limits

As a test, six supercells were drawn from the harmonic phonons' own distribution of displacements, with zero-point motion. This is the rms force that the harmonic constants miss in them, as a share of the whole, at the first of 100, 300 and 600 K where it passes 40%. The test's supercell is smaller than the phonons', and has harmonic constants of its own. A large share need not shift an element's mean frequency much.

| T (K) | All atoms of S1 | O | S | Mn | Sn |
| --- | --- | --- | --- | --- | --- |
| 600 | 31% | 31% | 28% | 42% | 27% |

Texture, absorption, anomalous scattering and diffuse scattering are left out. The neutron pattern is the nuclei's alone, with no magnetic lines. For Mn in S1 42% of the rms force isn't harmonic at 600 K, so that element's motion is rough from there. No separate long-range electric term is added to the phonons, so the splitting of longitudinal from transverse optical modes is missing at Γ and rough near it. Fluorescence from Mn would raise the background at this wavelength (copper Kα₁).
